# Thermal conductivity of the lattice: RbXeF3, polymorph S2

The DFT runs are in VASP (r²SCAN+rVV10).

The nominal charges in RbXeF3 are Rb +1, Xe +2 and F -1.

The phonons here are calculated in the learned interatomic potential that was used for the structure search.

Phonons carry heat in two ways. Each mode travels as a particle until it is scattered, which gives κ = Σ c·v·v·τ/V from its heat capacity c, group velocity v and lifetime τ. Where branches lie closer together than their widths, heat also passes between them like a wave. That second part, the coherence, comes from the terms of the Green–Kubo formula that join two different branches at one wave vector, each weighted by a Lorentzian of their difference in frequency with the sum of their widths. It is negligible in simple crystals, but its share grows with temperature, and it can dominate in large or soft cells. Both need the modes' widths, and so the cubic part of the energy.

## Polymorph S2

The structure (20 atoms in the primitive cell) is at rest in the potential, and its harmonic constants come from a supercell of 1580 atoms.

### How anharmonic it is

Six supercells were drawn at each temperature from the harmonic phonons' own distribution of displacements, with zero-point motion and without modes under 0.3 THz. The measure is the rms of the force that the harmonic constants miss, over the rms of the whole force. The test's supercell is smaller than the phonons', and has harmonic constants of its own. Perturbation theory is taken here to be rough where that passes 0.4.

| T (K) | All atoms | F | Rb | Xe |
| --- | --- | --- | --- | --- |
| 100 | 0.196 | 0.206 | 0.305 | 0.166 |
| 300 | 0.327 | 0.375 | 0.396 | 0.229 |
| 600 | 0.542 | 0.594 | 0.666 | 0.341 |

### Third-order force constants

Each atom of the primitive cell was moved by ±0.03 Å along each axis, together with each atom within 6.03 Å of it, in a supercell of 120 atoms. That took 29,232 supercells. From the force F on a third atom, Φ = −[F(+,+) − F(+,−) − F(−,+) + F(−,−)]/(4h²), where h is the step. The constants were kept for the 16,616 ordered sets of three atoms, the first in the primitive cell, that all lie within that range of one another. They should not depend on the order of the three, and averaging over the orders changed them by 0.42%. They should also sum to zero over any one atom, since moving the whole crystal costs nothing. The cut-off breaks that rule slightly, and restoring it changed them by 0.84%.

### Widths

A mode decays into two others, or merges with one, at a rate given by the golden rule, and its width is that rate over 2π. The sum runs over a mesh of 336 wave vectors, of which 80 are distinct, with tetrahedra for the conservation of energy. Natural isotopes add a width that doesn't depend on temperature. Widths here are full widths in THz, and a lifetime is τ = 1/(2π × width). These are the optical modes at Γ. The rule fails for a mode that is wider than its frequency, and overstates the isotopes' width in a flat branch. No separate long-range electric term is added to the phonons, so the splitting of longitudinal from transverse optical modes is missing at Γ and rough near it.

| Mode | THz | Width at 100 K | 300 K | 600 K | From isotopes | Lifetime at 300 K (ps) |
| --- | --- | --- | --- | --- | --- | --- |
| 4 | 0.75 | 0.0356 | 0.1179 | 0.2383 | 0.0000 | 1.35 |
| 5 | 0.78 | 0.0270 | 0.0885 | 0.1787 | 0.0000 | 1.80 |
| 6 | 1.00 | 0.0424 | 0.1394 | 0.2814 | 0.0000 | 1.14 |
| 7 | 1.00 | 0.0333 | 0.1093 | 0.2205 | 0.0000 | 1.46 |
| 8 | 1.47 | 0.0203 | 0.0675 | 0.1364 | 0.0010 | 2.32 |
| 9 | 1.48 | 0.0181 | 0.0613 | 0.1243 | 0.0005 | 2.57 |
| 10 | 1.54 | 0.0307 | 0.1000 | 0.2016 | 0.0001 | 1.59 |
| 11 | 1.60 | 0.0328 | 0.1088 | 0.2199 | 0.0004 | 1.46 |
| 12 | 1.77 | 0.0294 | 0.0989 | 0.2002 | 0.0005 | 1.60 |
| 13 | 1.90 | 0.0428 | 0.1431 | 0.2893 | 0.0003 | 1.11 |
| 14 | 1.92 | 0.0544 | 0.1739 | 0.3501 | 0.0000 | 0.915 |
| 15 | 1.93 | 0.0446 | 0.1452 | 0.2928 | 0.0005 | 1.09 |
| 16 | 2.02 | 0.0350 | 0.1117 | 0.2248 | 0.0005 | 1.42 |
| 17 | 2.04 | 0.0777 | 0.2487 | 0.5007 | 0.0000 | 0.640 |
| 18 | 2.05 | 0.0297 | 0.0990 | 0.2004 | 0.0004 | 1.60 |
| 19 | 2.30 | 0.0274 | 0.0851 | 0.1708 | 0.0005 | 1.86 |
| 20 | 2.36 | 0.0420 | 0.1697 | 0.3511 | 0.0006 | 0.935 |
| 21 | 2.46 | 0.0474 | 0.1909 | 0.3949 | 0.0006 | 0.831 |
| 22 | 2.49 | 0.0384 | 0.1195 | 0.2401 | 0.0008 | 1.32 |
| 23 | 2.72 | 0.0748 | 0.2474 | 0.5004 | 0.0000 | 0.643 |
| 24 | 2.74 | 0.1012 | 0.3141 | 0.6308 | 0.0000 | 0.507 |
| 25 | 2.83 | 0.0281 | 0.0975 | 0.1982 | 0.0002 | 1.63 |
| 26 | 3.01 | 0.0527 | 0.1746 | 0.3533 | 0.0012 | 0.905 |
| 27 | 3.06 | 0.0812 | 0.2622 | 0.5293 | 0.0005 | 0.606 |
| 28 | 3.12 | 0.1020 | 0.3113 | 0.6242 | 0.0000 | 0.511 |
| 29 | 3.22 | 0.1023 | 0.3279 | 0.6612 | 0.0000 | 0.485 |
| 30 | 3.27 | 0.0827 | 0.2599 | 0.5230 | 0.0000 | 0.612 |
| 31 | 3.70 | 0.1143 | 0.3673 | 0.7414 | 0.0001 | 0.433 |
| 32 | 3.79 | 0.0823 | 0.2517 | 0.5050 | 0.0000 | 0.632 |
| 33 | 4.50 | 0.2142 | 0.6779 | 1.3651 | 0.0000 | 0.235 |
| 34 | 4.53 | 0.2166 | 0.6882 | 1.3869 | 0.0000 | 0.231 |
| 35 | 4.77 | 0.1388 | 0.4696 | 0.9519 | 0.0000 | 0.339 |
| 36 | 4.98 | 0.1768 | 0.5878 | 1.1896 | 0.0000 | 0.271 |
| 37 | 5.10 | 0.1197 | 0.3403 | 0.6774 | 0.0000 | 0.468 |
| 38 | 5.21 | 0.2154 | 0.7304 | 1.4814 | 0.0001 | 0.218 |
| 39 | 5.23 | 0.2497 | 0.8610 | 1.7497 | 0.0001 | 0.185 |
| 40 | 5.56 | 0.2107 | 0.5882 | 1.1682 | 0.0000 | 0.271 |
| 41 | 5.79 | 0.1447 | 0.4349 | 0.8710 | 0.0000 | 0.366 |
| 42 | 5.88 | 0.1888 | 0.5402 | 1.0760 | 0.0000 | 0.295 |
| 43 | 6.29 | 0.0260 | 0.0702 | 0.1389 | 0.0001 | 2.26 |
| 44 | 6.43 | 0.0715 | 0.1909 | 0.3772 | 0.0008 | 0.830 |
| 45 | 6.69 | 0.0772 | 0.2035 | 0.4017 | 0.0010 | 0.778 |
| 46 | 6.93 | 0.0689 | 0.1772 | 0.3487 | 0.0008 | 0.894 |
| 47 | 7.23 | 0.1484 | 0.3769 | 0.7402 | 0.0004 | 0.422 |
| 48 | 7.43 | 0.0350 | 0.0882 | 0.1731 | 0.0004 | 1.80 |
| 49 | 7.64 | 0.2178 | 0.5679 | 1.1230 | 0.0004 | 0.280 |
| 50 | 7.66 | 0.3937 | 1.0197 | 2.0135 | 0.0006 | 0.156 |
| 51 | 8.08 | 0.2469 | 0.6168 | 1.2092 | 0.0000 | 0.258 |
| 52 | 8.30 | 0.3166 | 0.7876 | 1.5429 | 0.0000 | 0.202 |
| 53 | 14.23 | 0.0170 | 0.0459 | 0.0913 | 0.0000 | 3.46 |
| 54 | 14.59 | 0.0242 | 0.0491 | 0.0932 | 0.0013 | 3.16 |
| 55 | 15.14 | 0.0026 | 0.0083 | 0.0169 | 0.0048 | 12.1 |
| 56 | 15.26 | 0.0113 | 0.0228 | 0.0433 | 0.0000 | 6.97 |
| 57 | 15.36 | 0.0211 | 0.0443 | 0.0847 | 0.0000 | 3.59 |
| 58 | 15.57 | 0.0144 | 0.0277 | 0.0519 | 0.0000 | 5.75 |
| 59 | 15.65 | 0.0005 | 0.0014 | 0.0027 | 0.0042 | 28.5 |
| 60 | 15.75 | 0.0046 | 0.0089 | 0.0167 | 0.0000 | 17.9 |

Over the whole mesh at 300 K, with the branches numbered by frequency and the means weighted by heat capacity:

| Branch | Mean THz | Heat capacity (kJ/(m³ K)) | Mean speed (km/s) | Mean width (THz) | Particle conductivity (mW/(m K)) |
| --- | --- | --- | --- | --- | --- |
| 1 | 0.99 | 33.1 | 0.908 | 0.0878 | 31.2 |
| 2 | 1.06 | 33.1 | 0.945 | 0.0824 | 52.0 |
| 3 | 1.19 | 33.1 | 0.807 | 0.0867 | 42.9 |
| 4 | 1.26 | 33.1 | 0.824 | 0.0965 | 22.6 |
| 5 | 1.36 | 33.1 | 0.758 | 0.0852 | 23.2 |
| 6 | 1.45 | 33.1 | 0.649 | 0.0983 | 15.8 |
| 7 | 1.56 | 33.1 | 0.743 | 0.0928 | 18.9 |
| 8 | 1.65 | 33.1 | 0.652 | 0.0983 | 10.8 |
| 9 | 1.73 | 33.0 | 0.532 | 0.0925 | 6.8 |
| 10 | 1.79 | 33.0 | 0.592 | 0.0936 | 8.6 |
| 11 | 1.87 | 33.0 | 0.594 | 0.0978 | 9.0 |
| 12 | 1.93 | 33.0 | 0.554 | 0.1028 | 7.1 |
| 13 | 2.02 | 33.0 | 0.557 | 0.1130 | 6.8 |
| 14 | 2.07 | 32.9 | 0.531 | 0.1217 | 5.3 |
| 15 | 2.15 | 32.9 | 0.511 | 0.1272 | 4.5 |
| 16 | 2.21 | 32.9 | 0.481 | 0.1334 | 4.5 |
| 17 | 2.28 | 32.9 | 0.540 | 0.1351 | 6.3 |
| 18 | 2.33 | 32.9 | 0.499 | 0.1410 | 4.4 |
| 19 | 2.42 | 32.8 | 0.524 | 0.1415 | 5.1 |
| 20 | 2.48 | 32.8 | 0.409 | 0.1697 | 2.8 |
| 21 | 2.60 | 32.8 | 0.477 | 0.2373 | 2.2 |
| 22 | 2.64 | 32.8 | 0.497 | 0.2304 | 3.2 |
| 23 | 2.80 | 32.7 | 0.683 | 0.2002 | 5.6 |
| 24 | 2.89 | 32.7 | 0.520 | 0.2277 | 3.3 |
| 25 | 3.02 | 32.6 | 0.595 | 0.2083 | 4.1 |
| 26 | 3.09 | 32.6 | 0.554 | 0.2496 | 3.6 |
| 27 | 3.21 | 32.5 | 0.489 | 0.2719 | 2.4 |
| 28 | 3.26 | 32.5 | 0.493 | 0.3143 | 1.7 |
| 29 | 3.40 | 32.4 | 0.593 | 0.3330 | 3.0 |
| 30 | 3.49 | 32.4 | 0.582 | 0.3573 | 2.7 |
| 31 | 3.66 | 32.3 | 0.528 | 0.4131 | 1.7 |
| 32 | 3.73 | 32.3 | 0.377 | 0.4694 | 0.7 |
| 33 | 4.32 | 32.0 | 0.496 | 0.4418 | 1.2 |
| 34 | 4.36 | 31.9 | 0.566 | 0.4679 | 1.4 |
| 35 | 4.66 | 31.8 | 0.563 | 0.5336 | 1.4 |
| 36 | 4.77 | 31.7 | 0.509 | 0.4910 | 1.4 |
| 37 | 5.34 | 31.3 | 0.835 | 0.5783 | 2.3 |
| 38 | 5.42 | 31.2 | 0.740 | 0.5963 | 1.8 |
| 39 | 5.68 | 31.1 | 0.701 | 0.5256 | 2.2 |
| 40 | 5.74 | 31.0 | 0.727 | 0.5459 | 2.6 |
| 41 | 6.34 | 30.5 | 0.749 | 0.4485 | 2.6 |
| 42 | 6.43 | 30.5 | 0.676 | 0.3337 | 3.6 |
| 43 | 6.56 | 30.4 | 0.550 | 0.3094 | 2.0 |
| 44 | 6.63 | 30.3 | 0.543 | 0.3161 | 2.6 |
| 45 | 6.82 | 30.1 | 0.547 | 0.3745 | 2.0 |
| 46 | 6.92 | 30.1 | 0.468 | 0.3321 | 1.6 |
| 47 | 7.08 | 29.9 | 0.646 | 0.3308 | 3.1 |
| 48 | 7.20 | 29.8 | 0.643 | 0.2346 | 4.1 |
| 49 | 7.39 | 29.6 | 0.713 | 0.4300 | 4.0 |
| 50 | 7.54 | 29.5 | 0.854 | 0.6784 | 3.2 |
| 51 | 7.74 | 29.3 | 0.499 | 0.4354 | 1.3 |
| 52 | 7.80 | 29.3 | 0.645 | 0.5552 | 1.5 |
| 53 | 14.98 | 21.0 | 1.095 | 0.0235 | 198.1 |
| 54 | 15.05 | 21.0 | 0.885 | 0.0275 | 192.8 |
| 55 | 15.15 | 20.8 | 0.530 | 0.0198 | 52.1 |
| 56 | 15.23 | 20.7 | 0.395 | 0.0204 | 26.8 |
| 57 | 15.52 | 20.4 | 0.863 | 0.0192 | 114.9 |
| 58 | 15.59 | 20.3 | 0.830 | 0.0221 | 123.5 |
| 59 | 15.80 | 20.0 | 1.299 | 0.0369 | 168.5 |
| 60 | 15.94 | 19.9 | 1.257 | 0.0330 | 129.0 |

The heat capacity comes to 1.83 MJ/(m³ K), and the last column to 1.38 W/(m K). The mean mode moves at 0.63 km/s and has a width of 0.25 THz, against a mean spacing between branches of 17.10/60 = 0.29 THz. Weighted by the particle conductivity, the median speed is 2.13 km/s, the median lifetime 10 ps and the median mean free path 22 nm.

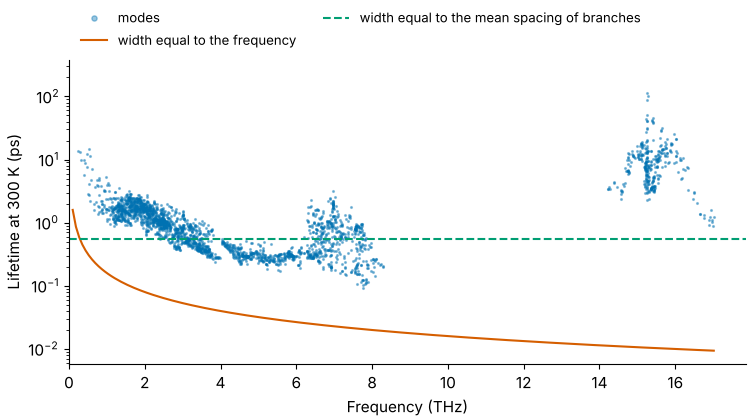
The lifetimes at 300 K of 2,500 modes of S2, picked at random from the mesh's distinct wave vectors. Modes below the dashed line overlap their neighbours, as do some above it where branches crowd. Below the solid line a mode would hardly oscillate, and none of those drawn lies there.

### The conductivity

Conductivities are in W/(m K). x, y and z are the Cartesian axes in which the conventional cell's unit vectors are a = (1.000, 0.000, 0.000), b = (0.000, 1.000, 0.000), c = (0.000, 0.000, 1.000).

| T (K) | xx | yy | zz | yz | xz | xy | Mean as particles | Mean between branches | Mean in total | Width ÷ frequency, capped at 100%, mean by heat capacity |
| --- | --- | --- | --- | --- | --- | --- | --- | --- | --- | --- |
| 50 | 2.854 | 3.687 | 0.941 | 0.000 | 0.000 | 0.000 | 2.358 | 0.136 | 2.494 | 1.0% |
| 100 | 1.493 | 2.187 | 0.486 | 0.000 | 0.000 | 0.000 | 1.209 | 0.179 | 1.389 | 2.3% |
| 150 | 1.245 | 2.602 | 0.392 | 0.000 | 0.000 | 0.000 | 1.207 | 0.206 | 1.413 | 3.5% |
| 200 | 1.191 | 3.133 | 0.355 | 0.000 | 0.000 | 0.000 | 1.337 | 0.223 | 1.560 | 4.7% |
| 300 | 1.099 | 3.434 | 0.320 | 0.000 | 0.000 | 0.000 | 1.375 | 0.243 | 1.618 | 6.8% |
| 400 | 0.985 | 3.242 | 0.299 | 0.000 | 0.000 | 0.000 | 1.255 | 0.254 | 1.509 | 8.9% |
| 500 | 0.881 | 2.957 | 0.284 | 0.000 | 0.000 | 0.000 | 1.113 | 0.261 | 1.374 | 11.0% |
| 600 | 0.795 | 2.690 | 0.273 | 0.000 | 0.000 | 0.000 | 0.986 | 0.266 | 1.253 | 13.2% |
| 750 | 0.693 | 2.362 | 0.259 | 0.000 | 0.000 | 0.000 | 0.834 | 0.271 | 1.105 | 16.4% |
| 900 | 0.617 | 2.112 | 0.248 | 0.000 | 0.000 | 0.000 | 0.718 | 0.275 | 0.993 | 19.6% |

At 300 K the principal values are 0.320, 1.10 and 3.43, and the terms between branches give 15% of the mean. From 300 to 600 K the mean goes as T to the power −0.37, where particles with a classical heat capacity would give −1. The value at 50 K hangs on few modes, and is the least sure.

With the heat capacity C, the mean conductivity gives the diffusivity κ/C, which sets how fast a change of temperature spreads, and the effusivity √(κC), which sets how much heat a surface takes up.

| T (K) | κ (W/(m K)) | C (MJ/(m³ K)) | Diffusivity (mm²/s) | Effusivity (W √s/(m² K)) |
| --- | --- | --- | --- | --- |
| 100 | 1.39 | 1.30 | 1.07 | 1340 |
| 300 | 1.62 | 1.83 | 0.886 | 1720 |
| 600 | 1.25 | 1.95 | 0.644 | 1560 |

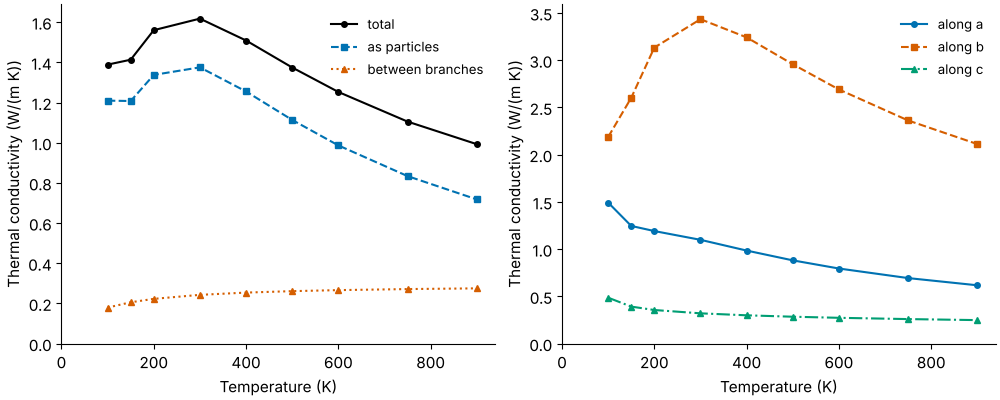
The lattice's thermal conductivity of S2, from the first run (on a mesh, with Lorentzian lines), as the mean over directions with its two parts (left), and in total along the conventional cell's axes (right).

### Which phonons carry it

| Frequency (THz) | Particle conductivity at 300 K (mW/(m K)) |
| --- | --- |
| 0.00 to 0.86 | 98.9 |
| 0.86 to 1.71 | 126.9 |
| 1.71 to 2.57 | 64.9 |
| 2.57 to 3.43 | 27.4 |
| 3.43 to 4.29 | 6.0 |
| 4.29 to 5.14 | 5.4 |
| 5.14 to 6.00 | 7.9 |
| 6.00 to 6.86 | 12.7 |
| 6.86 to 7.72 | 17.2 |
| 7.72 to 8.57 | 1.8 |
| 8.57 to 9.43 | 0.0 |
| 9.43 to 10.29 | 0.0 |
| 10.29 to 11.14 | 0.0 |
| 11.14 to 12.00 | 0.0 |
| 12.00 to 12.86 | 0.0 |
| 12.86 to 13.72 | 0.0 |
| 13.72 to 14.57 | 1.2 |
| 14.57 to 15.43 | 494.0 |
| 15.43 to 16.29 | 478.5 |
| 16.29 to 17.15 | 32.2 |

| Mean free path up to (nm) | Share of the particle conductivity |
| --- | --- |
| 0.24 | 0.8% |
| 0.48 | 3.1% |
| 0.96 | 7.2% |
| 1.9 | 13.1% |
| 3.9 | 18.1% |
| 7.7 | 24.3% |
| 15 | 37.6% |
| 31 | 61.7% |
| 62 | 87.3% |

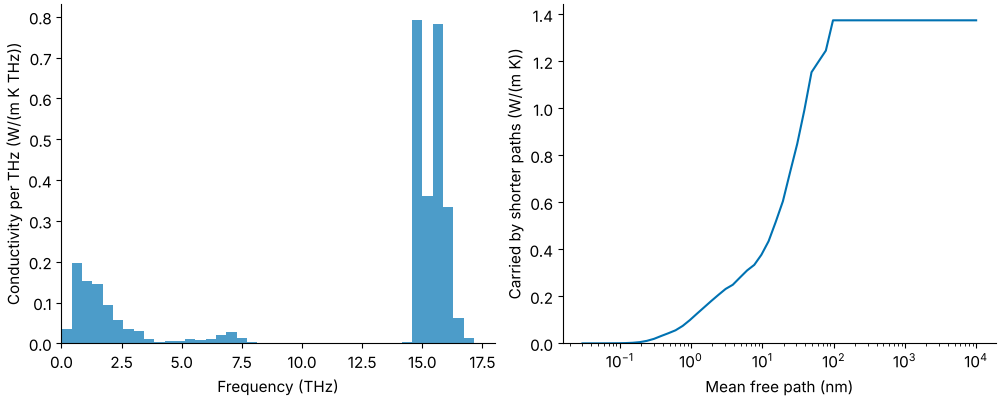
Which phonons of S2 carry the particle part of the conductivity at 300 K, by frequency (left) and accumulated over mean free path (right). Half of it comes from under 15.0 THz, and half from paths shorter than 22 nm.

Walls a distance L apart add a rate of about v/L to each mode. This is the mean conductivity with them, taking the terms between branches as unchanged, beside that of an isotopically pure crystal.

| T (K) | Large crystal | L = 10 nm | L = 30 nm | L = 100 nm | L = 1,000 nm | No isotopes |
| --- | --- | --- | --- | --- | --- | --- |
| 100 | 1.39 | 0.768 | 0.997 | 1.19 | 1.36 | unbounded in this theory |
| 300 | 1.62 | 0.794 | 1.07 | 1.35 | 1.58 | unbounded in this theory |
| 600 | 1.25 | 0.732 | 0.941 | 1.12 | 1.24 | unbounded in this theory |

### Convergence

At 300 K, as means over directions in W/(m K):

| Run | Wave vectors | Range of the constants (Å) | As particles | Between branches | Total |
| --- | --- | --- | --- | --- | --- |
| Main | 336 | 6.03 | 1.375 | 0.243 | 1.618 |
| Coarser mesh | 120 | 6.03 | 1.322 | 0.257 | 1.579 |
| Coarser mesh and shorter range | 120 | 5.00 | 1.350 | 0.257 | 1.607 |

The bar below also uses the test against r²SCAN+rVV10 that was made for the thermal expansion, in which the potential's harmonic forces were 0.95 times DFT's, and its anharmonic ones 0.92 times.

The runs' differences give an error bar on the mean at 300 K. Where the finer mesh gives more, what a mesh misses is taken to go as its spacing. The particle part goes as the harmonic constants to the power 3.5, over the square of the cubic ones, and the coherence roughly as the root of the harmonic ones. Scaling each set to match DFT's forces gives the last two rows.

| Source | Arithmetic | Change (W/(m K)) |
| --- | --- | --- |
| Mesh, carried on to an endless one | (1.618 − 1.579)/(∛(336/120) − 1) | 0.095 |
| Range of the constants | 1.607 − 1.579 | 0.028 |
| The potential against DFT, in the particle part | 1.375 × (0.92²/0.95^3.5 − 1) | 0.018 |
| The potential against DFT, in the coherence | 0.243 × (1/√0.95 − 1) | 0.006 |

The root of the sum of their squares is 0.101 W/(m K).

A finite mesh misses the longest sound waves, and relaxation times treat collisions that keep the crystal momentum as if they resisted the flow. Both tend to make the value too low, and leaving out four-phonon scattering and defects makes it too high.

## The polymorph's values

At 300 K the mean is 1.62 ± 0.10 W/(m K). That bar is the mean's alone, and covers the mesh and the range of the third-order constants, and the potential's difference from DFT. It doesn't cover the harmonic supercell's size, four-phonon scattering, the shift of frequencies with temperature or defects, which may matter more.

At 300 K S2 conducts 1.10, 3.43 and 0.320 W/(m K) along its conventional axes a, b and c. Half of its particle part comes from mean free paths under 22 nm, and grains of 30 nm would bring the mean down to 1.07 W/(m K).

A screw axis or glide plane pairs bands on the zone's faces. Where the mesh has points there, their heat can be counted as coherence, so that share may be too high and the particle part too low. The total is hardly affected, but the figures for grains and free paths rest on the particle part. The formula for the coherence counts beating within one layer, chain or molecular unit as flow, even where no force joins that unit to the next. So it can overstate the conductivity across weak bonds, and with it the mean, which the bar doesn't cover. In S2 54% of the rms force at 600 K isn't harmonic, so its values at that temperature and above are rough. No separate long-range electric term is added to the phonons, so the splitting of longitudinal from transverse optical modes is missing at Γ and rough near it. The values are for a perfect crystal, and assume that the phase survives at each temperature.




Further known sources of error: the mesh of k-points or wave vectors.